# Inelastic neutron scattering: Fe5Pd4O2F14, polymorph S1

The nominal charges in Fe5Pd4O2F14 are Fe +2, Pd +2, O -2 and F -1.

The phonons here are calculated in the learned interatomic potential that was used for the structure search.

A neutron that creates a phonon loses that phonon's energy, so the scattering at each momentum transfer Q maps the spectrum. For one mode of angular frequency ω and eigenvector e, the strength is |Σ b·exp(−Q·U·Q/2)·(Q·e)/√m|²·(n + 1)·ħ/(2ω). Σ runs over the primitive cell's N atoms, b is the natural element's coherent scattering length in pymatgen's table, U the atom's mean square displacement, m its mass and n the mode's occupation. The dynamical matrix is taken at Q with the atoms' positions in its phases, so e already holds the phase factor through which the atoms interfere. S(Q, E) is the sum of the strengths in an energy bin, averaged over the directions of Q, and divided by N and by the bin's width. Modes under 0.1 THz are left out.

## Polymorph S1

The phonons are the learned potential's, from a supercell of 3050 atoms. In each of 40 shells of Q, 0.25 1/Å thick, 100 vectors were drawn at random. The table gives S(Q, E) in thousandths of fm² per meV and atom, averaged over ranges of Q in 1/Å. Empty rows are skipped. Below the optical modes the scattering comes from few of the vectors, and is the least sure. Warming fills the low modes, but its thermal factor also weakens every one-phonon line, so the warm spectrum can lie under the cold one at high energies.

| Energy (meV) | 20 K, Q 0 to 2 | 20 K, Q 2 to 4 | 20 K, Q 4 to 6 | 20 K, Q 6 to 8 | 20 K, Q 8 to 10 | 300 K, Q 2 to 10 |
| --- | --- | --- | --- | --- | --- | --- |
| 0.0 to 2.1 | 0.6 | 3.0 | 11.7 | 33.7 | 30.0 | 132.6 |
| 2.1 to 4.3 | 2.0 | 11.2 | 45.0 | 63.8 | 54.2 | 216.8 |
| 4.3 to 6.4 | 2.3 | 19.2 | 55.5 | 107.6 | 142.5 | 262.8 |
| 6.4 to 8.6 | 4.2 | 37.4 | 99.4 | 217.9 | 235.4 | 364.6 |
| 8.6 to 10.7 | 3.8 | 41.7 | 112.8 | 221.0 | 262.6 | 312.6 |
| 10.7 to 12.9 | 3.4 | 41.9 | 113.1 | 204.1 | 260.9 | 250.3 |
| 12.9 to 15.0 | 3.1 | 38.1 | 100.3 | 183.9 | 242.8 | 199.6 |
| 15.0 to 17.1 | 3.1 | 35.1 | 88.9 | 164.8 | 217.9 | 159.9 |
| 17.1 to 19.3 | 2.7 | 26.4 | 66.3 | 121.8 | 166.0 | 109.0 |
| 19.3 to 21.4 | 2.9 | 28.5 | 67.8 | 128.4 | 173.2 | 105.6 |
| 21.4 to 23.6 | 3.0 | 27.9 | 62.7 | 122.9 | 168.4 | 95.3 |
| 23.6 to 25.7 | 3.2 | 29.5 | 66.8 | 128.5 | 181.1 | 96.5 |
| 25.7 to 27.9 | 3.6 | 26.3 | 62.7 | 121.4 | 165.1 | 84.7 |
| 27.9 to 30.0 | 3.2 | 20.4 | 48.1 | 85.7 | 124.8 | 60.4 |
| 30.0 to 32.2 | 2.8 | 15.1 | 35.0 | 65.4 | 95.0 | 43.7 |
| 32.2 to 34.3 | 1.5 | 9.7 | 23.9 | 42.8 | 61.8 | 29.0 |
| 34.3 to 36.4 | 2.3 | 11.6 | 30.2 | 55.8 | 79.0 | 35.8 |
| 36.4 to 38.6 | 0.8 | 6.3 | 15.0 | 28.6 | 47.3 | 20.3 |
| 38.6 to 40.7 | 0.4 | 3.4 | 9.4 | 17.9 | 27.8 | 12.2 |
| 40.7 to 42.9 | 0.9 | 7.8 | 18.6 | 35.7 | 54.9 | 24.3 |
| 42.9 to 45.0 | 0.9 | 5.9 | 14.9 | 26.6 | 42.5 | 18.5 |
| 45.0 to 47.2 | 0.9 | 6.6 | 17.7 | 31.8 | 49.5 | 21.8 |
| 47.2 to 49.3 | 0.8 | 5.7 | 14.1 | 28.2 | 43.0 | 18.8 |
| 49.3 to 51.4 | 0.3 | 2.4 | 5.3 | 9.9 | 16.0 | 6.9 |
| 51.4 to 53.6 | 0.4 | 3.5 | 8.8 | 17.0 | 25.3 | 9.7 |
| 53.6 to 55.7 | 0.3 | 2.6 | 8.6 | 13.5 | 22.4 | 8.7 |
| 55.7 to 57.9 | 1.2 | 9.6 | 25.9 | 41.9 | 63.8 | 27.0 |
| 57.9 to 60.0 | 1.2 | 7.7 | 21.4 | 32.0 | 58.4 | 22.2 |
| 60.0 to 62.2 | 1.5 | 8.4 | 24.2 | 36.5 | 63.4 | 24.4 |
| 62.2 to 64.3 | 1.8 | 8.3 | 22.2 | 33.7 | 58.6 | 22.1 |
| 64.3 to 66.4 | 2.3 | 9.8 | 26.5 | 40.6 | 71.9 | 25.9 |
| 66.4 to 68.6 | 0.0 | 0.0 | 0.1 | 0.0 | 0.1 | 0.0 |
| 72.9 to 75.0 | 0.7 | 2.5 | 7.5 | 12.0 | 20.3 | 7.3 |
| 75.0 to 77.2 | 0.7 | 2.1 | 6.0 | 9.5 | 16.0 | 5.7 |
| 77.2 to 79.3 | 1.2 | 3.7 | 10.2 | 17.7 | 27.5 | 10.4 |
| 79.3 to 81.4 | 0.8 | 3.7 | 9.5 | 16.2 | 27.0 | 10.5 |
| 81.4 to 83.6 | 0.2 | 1.0 | 2.9 | 5.4 | 8.0 | 3.2 |

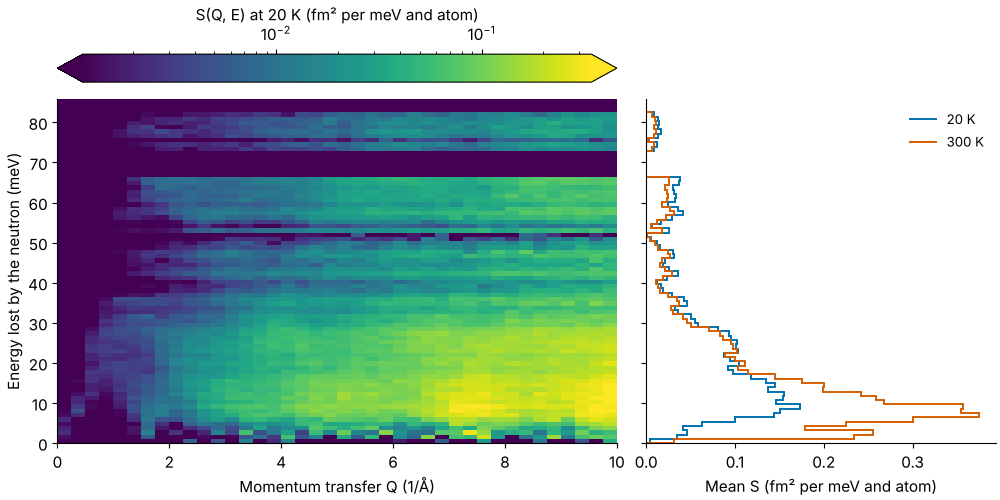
The coherent one-phonon scattering by a powder of S1 at 20 K (left, on a logarithmic scale), and its mean over Q from 2 to 10 1/Å at two temperatures (right). The speckle comes from sampling 100 vectors in each shell of Q.

These are the peaks of the mean spectrum at 20 K. A peak is a bin, 1.07 meV wide, that stands over three combined standard errors above the dip between it and any higher one. The search starts after the first bin that lies wholly above 0.1 THz, and at most the ten highest are listed.

| Energy (meV) | THz | S (fm² per meV and atom) | Standard error of S over ten batches of directions |
| --- | --- | --- | --- |
| 9.1 | 2.20 | 0.1729 | ±0.0045 |
| 19.8 | 4.79 | 0.1041 | ±0.0021 |
| 23.0 | 5.57 | 0.1035 | ±0.0020 |
| 34.8 | 8.42 | 0.0456 | ±0.0011 |
| 42.3 | 10.24 | 0.0353 | ±0.0005 |
| 46.6 | 11.27 | 0.0317 | ±0.0007 |
| 53.0 | 12.83 | 0.0259 | ±0.0005 |
| 57.3 | 13.86 | 0.0412 | ±0.0009 |
| 61.6 | 14.90 | 0.0336 | ±0.0008 |
| 65.9 | 15.94 | 0.0376 | ±0.0005 |

## Limits

As a test, six supercells were drawn from the harmonic phonons' own distribution of displacements, with zero-point motion. This is the rms force that the harmonic constants miss in them, as a share of the whole, at the first of 100, 300 and 600 K where it passes 40%. The test's supercell is smaller than the phonons', and has harmonic constants of its own. A large share need not shift an element's mean frequency much.

| T (K) | All atoms of S1 | O | F | Fe | Pd |
| --- | --- | --- | --- | --- | --- |
| 600 | 37% | 34% | 39% | 40% | 28% |

The bars cover the sampling alone. Incoherent scattering, absorption, scattering by several phonons and the modes' widths are left out, as is which Q and E an instrument can reach. For Fe in S1 40% of the rms force isn't harmonic at 600 K, so that element's motion is rough from there. No separate long-range electric term is added to the phonons, so the splitting of longitudinal from transverse optical modes is missing at Γ and rough near it. The potential has no spins, and magnetic scattering is left out.


Relaxed in the learned potential, S1 has the same structure as S3 and S4, with no atom over 0.01 Å from its counterpart. So these
  values are that one structure's, and can't tell those polymorphs apart.